# Polymorphs under pressure: LiScAlPbBr9, polymorph F1

DFT here is VASP in r²SCAN+rVV10.

The nominal charges in LiScAlPbBr9 are Li +1, Sc +3, Al +3, Pb +2 and Br -1.

## The polymorphs of LiScAlPbBr9 under pressure

Pressure favours the denser polymorph, since its free energy rises at a rate equal to its volume. All are counted from F1, which has the lowest free energy at 300 K among those calculated in DFT, though it need not have the lowest static energy. To first order, one that lies ΔF above it and differs in volume by ΔV overtakes it at P = −ΔF/ΔV, where one GPa times one Å³ is 6.2415 meV. The static energy ΔE gives a second estimate, without vibrations or the orderings' entropy.

No new runs are needed for this. A static energy is that of the polymorph's lowest state, as it was relaxed for the ranking in r²SCAN+rVV10, with no spin–orbit coupling, and a volume is the mean over its states by their shares at 300 K. The free energies are those of the polymorphs' ranking, which adds the learned potential's harmonic vibrations and the orderings' entropy to DFT's energies. A relaxation settles a volume only roughly, so a ΔV within a chosen 0.5%, here 0.155 Å³/atom, is taken to leave the crossing unresolved.

| polymorph | volume (Å³/atom) | ΔV (Å³/atom) | ΔF at 300 K (meV/atom) | static ΔE (meV/atom) | crossing at 300 K (GPa) | static crossing (GPa) |
| --- | --- | --- | --- | --- | --- | --- |
| F1 | 31.011 | 0.000 | 0.00 | 0.00 | — | — |
| F2 | 30.993 | -0.018 | +3.17 | +3.14 | unresolved | unresolved |
| S12 | 30.811 | -0.200 | +3.29 | +3.45 | above 2.5 | above 2.5 |
| F3 | 30.833 | -0.178 | +3.97 | +5.25 | above 2.5 | above 2.5 |
| S16 | 30.806 | -0.205 | +4.18 | +4.05 | above 2.5 | above 2.5 |
| S10 | 31.250 | +0.239 | +4.67 | +6.05 | none | none |
| S15 | 31.805 | +0.794 | +4.67 | +6.94 | none | none |
| S19 | 31.263 | +0.252 | +4.77 | +6.17 | none | none |
| S28 | 31.246 | +0.235 | +8.68 | +8.77 | none | none |
| S42 | 32.544 | +1.533 | +9.05 | +11.28 | none | none |
| S46 | 31.995 | +0.984 | +9.06 | +11.62 | none | none |
| S83 | 32.758 | +1.747 | +10.47 | +13.74 | none | none |
| S186 | 31.212 | +0.201 | +10.78 | +14.53 | none | none |
| S90 | 32.070 | +1.059 | +11.76 | +12.94 | none | none |
| S234 | 31.317 | +0.306 | +13.18 | +17.62 | none | none |
| S156 | 31.772 | +0.761 | +14.28 | +15.58 | none | none |
| S353 | 31.505 | +0.494 | +15.65 | +20.63 | none | none |
| S438 | 32.114 | +1.103 | +20.03 | +22.11 | none | none |
| S599 | 31.627 | +0.616 | +23.92 | +27.99 | none | none |

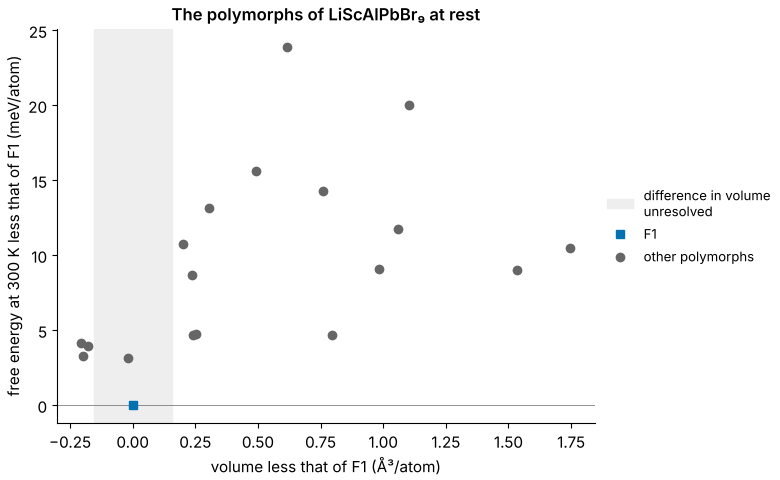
Each polymorph's free energy at 300 K against its static volume, both counted from those of F1. Pressure favours the points to the left.

First order neglects that two polymorphs may compress differently, so it holds only at a pressure that is small beside the bulk modulus. That of F1 is 12.4 GPa, and the order is followed to a fifth of it, 2.5 GPa. No polymorph that is more than 0.5% denser overtakes F1 at 300 K up to 2.5 GPa. Allowing for a volume that is up to 0.155 Å³/atom smaller than calculated, S12, F3 and S16 might overtake F1 below 2.5 GPa.

### How far to trust it

The thermal terms are the learned potential's and harmonic, which is poor for a polymorph with soft modes, and nothing here measures their error. The volumes are static ones at rest, so thermal expansion is left out. Only polymorphs that were calculated in DFT are compared, so a denser one that is high at rest would be missed, and so would decomposition into other compounds.
